# The electronic properties of each polymorph of MnSn4HN3

The nominal charges in MnSn4HN3 are Mn +2, Sn +2, H -1 and N -3. A search with a learned interatomic potential found its low states, of which a few were chosen to stand for the rest. The states were relaxed in DFT (VASP 6.6.1, r²SCAN+rVV10, PAW, a cutoff of 600 eV, no spin-orbit coupling and no U), keeping their symmetry. They were picked by the potential's energies, as the lowest states of the close polymorphs and of some unlike ones, with samples of the orderings, so some low states are left out. The relaxations used a coarser k-mesh than the final energies and bands. Spins started parallel, so other magnetic orders weren't tried here. A structure is given by its space group, its conventional cell in Å and degrees, and one atom of each site, with its Wyckoff position and fractional coordinates. Wave vectors and meshes refer to the primitive cell that was calculated, which isn't always the one printed. An atom's neighbours are those within 1.2 times the distance of its nearest, with each distance scaled by the two atoms' covalent radii, and any within the sum of those radii.

The states, with their space group (at a looser tolerance than in the listed structures), their energy in meV per atom above the lowest in DFT and in the learned potential, their volume in Å³/atom, and their r²SCAN+rVV10 gap in eV:
F1-1 (one ordering of polymorph F1), Pm: 0.0, 0.0, 17.13, metal, spin-polarised
F3-66 (an ordering of polymorph F3), P1: +6.3, +12.2, 17.78, metal, not fully relaxed, spin-polarised
F1-3 (an ordering of polymorph F1), P1: +7.3, +5.6, 17.22, metal, spin-polarised
F2-1 (one ordering of polymorph F2), P1: +9.0, +5.8, 17.82, metal, not fully relaxed, spin-polarised
F3-1 (an ordered state of polymorph F2), P1: +9.0, +5.7, 17.82, metal, not fully relaxed, spin-polarised
F1-6 (an ordering of polymorph F1), P1: +9.8, +9.5, 17.21, 0.00, spin-polarised
F3-3 (an ordered state), P1: +10.1, +7.3, 17.84, metal, not fully relaxed, spin-polarised
F3-4 (an ordering of polymorph F3), P1: +10.6, +7.5, 17.82, metal, not fully relaxed, spin-polarised
F2-8 (an ordering of polymorph F2), P1: +11.3, +8.1, 17.84, metal, not fully relaxed, spin-polarised
F3-175 (an ordering of polymorph F3), P1: +11.6, +16.4, 17.84, metal, not fully relaxed, spin-polarised
F2-22 (an ordering of polymorph F2), P1: +12.9, +11.0, 17.72, metal, not fully relaxed, spin-polarised
F3-12 (an ordering of polymorph F3), P1: +13.0, +8.4, 17.83, metal, not fully relaxed, spin-polarised
S429 (an ordered state), Cmc21: +14.9, +22.8, 17.65, metal, spin-polarised
S504 (an ordered state), Pm: +16.7, +25.2, 17.34, metal, spin-polarised
F2-92 (an ordering of polymorph F2), P1: +18.9, +15.2, 17.91, metal, not fully relaxed, spin-polarised
S1685 (an ordered state), P1: +54.7, +61.5, 19.62, metal, spin-polarised
S1686 (an ordered state), P1: +55.8, +61.5, 19.53, metal, not fully relaxed, spin-polarised
S1680 (an ordered state), P1: +59.2, +61.4, 19.70, metal, not fully relaxed, spin-polarised
S2103 (an ordered state), P1: +90.2, +71.5, 20.53, metal, not fully relaxed, spin-polarised
F1-SQS (a special quasirandom structure of polymorph F1), P1: +101.4, +100.5, 17.19, metal, spin-polarised
DFT failed for 2 more states: 2 ran out of time.

The polymorphs in DFT, with the static energy of the lowest state calculated for each, in meV per atom above the lowest of all and then against the competing mixture:
F1: 0.0, +142.6
F3: +6.3, +148.9
F2: +9.0, +151.6
F3-3: +10.1, +152.7
S429: +14.9, +157.5
S504: +16.7, +159.3
S1685: +54.7, +197.3
S1686: +55.8, +198.4
S1680: +59.2, +201.7
S2103: +90.2, +232.8
Of the potential's leading polymorphs, S89 and S84 have no DFT result.
In static DFT MnSn4HN3 lies 142.6 meV/atom above MnN, H3N, Sn and N2, which are DFT's lowest mixture of the solids that the potential put in a mixture at any temperature. With the potential's free energies shifted by DFT, the lowest polymorph with DFT and its free energy above the products in meV per atom are F1 at +149.4 at 100 K, F1 at +184.1 at 300 K, F1 at +217.3 at 450 K, S1685 at +243.8 at 600 K and S1685 at +288.2 at 900 K. On that basis, at 100 K MnSn4HN3 is unstable, and would split into H3N, MnN, Sn and N2 gas; at 300 and 450 K it is unstable, and would split into MnN, Sn, H3N gas and N2 gas; at 600 and 900 K it is unstable, and would split into MnN, Sn, H2 gas and N2 gas.

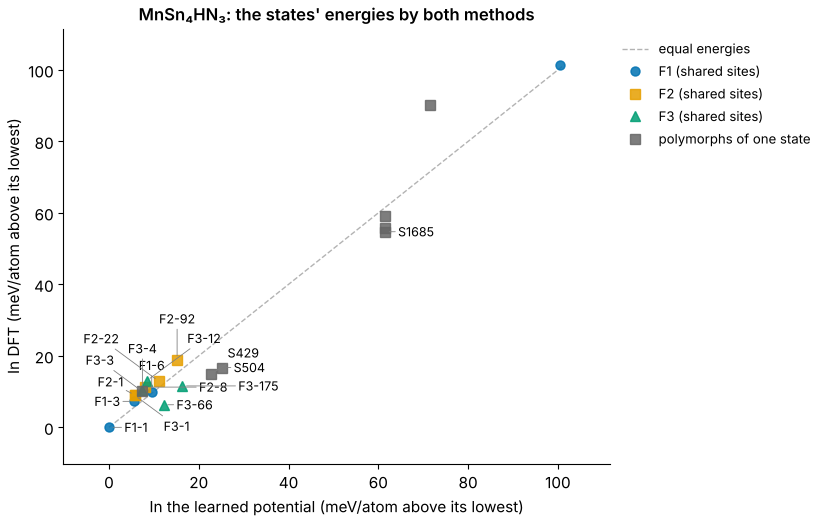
The static energies of the 20 states calculated in r²SCAN+rVV10 against the learned potential's, by polymorph. Both put F1-1 lowest. After a common shift the two differ by 6.0 meV/atom, as a root mean square.

## Each polymorph's properties

Each polymorph has its own properties, averaged over its own orderings and no others. An ordering's share is the potential's, for all the orderings that it stands for, times the Boltzmann factor of what DFT changes in the energy of its cell. Where one ordering's DFT energy is rough, its polymorph keeps the potential's shares, and DFT moves no weight. An error of 1 meV per atom in a large cell is several kT, so DFT's shares can fall on one ordering by chance, and the average under the potential's own shares follows in brackets. The spread is that over the orderings. The polymorphs' properties are for static structures, with no thermal expansion and no shift of the gap by vibrations.

Polymorph F1 at 100 K: F1-1 100%. That is 1.0 effective orderings, and the weights are the potential's.
volume: 17.13 Å³/atom
share that is metallic: 1.00
r²SCAN+rVV10 gap: 0.000 eV
net moment: 0.516 μB/atom
density of states at the Fermi level: 0.228 per eV and atom

Polymorph F1 at 200 K: F1-1 100%. That is 1.0 effective orderings, and DFT moved under 0.05% of the weight.
volume: 17.13 Å³/atom, spread 0.00 (17.13)
share that is metallic: 1.00, spread 0.00 (1.00)
r²SCAN+rVV10 gap: 0.000 eV
r²SCAN+rVV10 direct gap: 0.106 eV, for under 0.05% of the weight
net moment: 0.516 μB/atom
density of states at the Fermi level: 0.228 per eV and atom, spread 0.000 (0.228)
mean inverse hole mass: 0.39 per electron mass, for under 0.05% of the weight
mean inverse electron mass: 10.87 per electron mass, for under 0.05% of the weight

Polymorph F1 at 300 K: F1-1 100%. That is 1.0 effective orderings, and DFT moved 0.3% of the weight.
volume: 17.13 Å³/atom, spread 0.00 (17.13)
share that is metallic: 1.00, spread 0.01 (1.00)
r²SCAN+rVV10 gap: 0.000 eV
r²SCAN+rVV10 direct gap: 0.106 eV, for under 0.05% of the weight
net moment: 0.516 μB/atom, spread 0.000 (0.516)
density of states at the Fermi level: 0.228 per eV and atom, spread 0.001 (0.228)
mean inverse hole mass: 0.39 per electron mass, for under 0.05% of the weight
mean inverse electron mass: 10.87 per electron mass, for under 0.05% of the weight

Polymorph F1 at 450 K: F1-1 99%. That is 1.0 effective orderings, and DFT moved 3.4% of the weight.
volume: 17.13 Å³/atom, spread 0.01 (17.13)
share that is metallic: 1.00, spread 0.07 (0.99)
r²SCAN+rVV10 gap: 0.000 eV
r²SCAN+rVV10 direct gap: 0.106 eV, over 0.4% of the weight
net moment: 0.516 μB/atom, spread 0.003 (0.517)
density of states at the Fermi level: 0.228 per eV and atom, spread 0.005 (0.226)
mean inverse hole mass: 0.39 per electron mass, over 0.4% of the weight
mean inverse electron mass: 10.87 per electron mass, over 0.4% of the weight

Polymorph F1 at 600 K: F1-1 92%, F1-3 4.8%, F1-6 2.9%. That is 1.2 effective orderings, and DFT moved 8.9% of the weight.
volume: 17.13 Å³/atom, spread 0.02 (17.14)
share that is metallic: 0.97, spread 0.17 (0.97)
r²SCAN+rVV10 gap: 0.000 eV
r²SCAN+rVV10 direct gap: 0.106 eV, over 2.9% of the weight
net moment: 0.518 μB/atom, spread 0.007 (0.519)
density of states at the Fermi level: 0.226 per eV and atom, spread 0.012 (0.221)
mean inverse hole mass: 0.39 per electron mass, over 2.9% of the weight
mean inverse electron mass: 10.87 per electron mass, over 2.9% of the weight

Polymorph F1 at 750 K: F1-1 80%, F1-3 11%, F1-6 8.5%. That is 1.5 effective orderings, and DFT moved 13% of the weight.
volume: 17.14 Å³/atom, spread 0.04 (17.16)
share that is metallic: 0.92, spread 0.28 (0.92)
r²SCAN+rVV10 gap: 0.000 eV
r²SCAN+rVV10 direct gap: 0.106 eV, over 8.5% of the weight
net moment: 0.521 μB/atom, spread 0.011 (0.522)
density of states at the Fermi level: 0.222 per eV and atom, spread 0.018 (0.214), over 92% of the weight
mean inverse hole mass: 0.39 per electron mass, over 8.5% of the weight
mean inverse electron mass: 10.87 per electron mass, over 8.5% of the weight

Polymorph F1 at 900 K: F1-1 66%, F1-3 18%, F1-6 16%. That is 2.0 effective orderings, and DFT moved 14% of the weight.
volume: 17.16 Å³/atom, spread 0.04 (17.17)
share that is metallic: 0.84, spread 0.37 (0.85)
r²SCAN+rVV10 gap: 0.000 eV
r²SCAN+rVV10 direct gap: 0.106 eV, over 16% of the weight
net moment: 0.524 μB/atom, spread 0.014 (0.525)
density of states at the Fermi level: 0.216 per eV and atom, spread 0.022 (0.208), over 84% of the weight
mean inverse hole mass: 0.39 per electron mass, over 16% of the weight
mean inverse electron mass: 10.87 per electron mass, over 16% of the weight

Polymorph F1 at 1050 K: F1-1 52%, F1-6 24%, F1-3 24%. That is 2.6 effective orderings, and DFT moved 13% of the weight.
volume: 17.17 Å³/atom, spread 0.04 (17.18)
share that is metallic: 0.76, spread 0.43 (0.79)
r²SCAN+rVV10 gap: 0.000 eV
r²SCAN+rVV10 direct gap: 0.106 eV, over 24% of the weight
net moment: 0.528 μB/atom, spread 0.016 (0.528)
density of states at the Fermi level: 0.212 per eV and atom, spread 0.025 (0.203), over 76% of the weight
mean inverse hole mass: 0.39 per electron mass, over 24% of the weight
mean inverse electron mass: 10.87 per electron mass, over 24% of the weight

Polymorph F1 at 1200 K: F1-1 42%, F1-6 31%, F1-3 27%. That is 2.9 effective orderings, and DFT moved 12% of the weight.
volume: 17.18 Å³/atom, spread 0.04 (17.19)
share that is metallic: 0.69, spread 0.46 (0.72)
r²SCAN+rVV10 gap: 0.000 eV
r²SCAN+rVV10 direct gap: 0.106 eV, over 31% of the weight
net moment: 0.531 μB/atom, spread 0.017 (0.531)
density of states at the Fermi level: 0.207 per eV and atom, spread 0.026 (0.200), over 69% of the weight
mean inverse hole mass: 0.39 per electron mass, over 31% of the weight
mean inverse electron mass: 10.87 per electron mass, over 31% of the weight

Polymorph F1 at 1500 K: F1-6 44%, F1-3 29%, F1-1 27%. That is 2.9 effective orderings, and DFT moved 9.2% of the weight.
volume: 17.19 Å³/atom, spread 0.04 (17.20)
share that is metallic: 0.56, spread 0.50 (0.61)
r²SCAN+rVV10 gap: 0.000 eV
r²SCAN+rVV10 direct gap: 0.106 eV, over 44% of the weight
net moment: 0.536 μB/atom, spread 0.017 (0.535)
density of states at the Fermi level: 0.201 per eV and atom, spread 0.027 (0.195), over 56% of the weight
mean inverse hole mass: 0.39 per electron mass, over 44% of the weight
mean inverse electron mass: 10.87 per electron mass, over 44% of the weight

Polymorph F1 at 1800 K: F1-6 54%, F1-3 27%, F1-1 18%. That is 2.5 effective orderings, and DFT moved 7.2% of the weight.
volume: 17.20 Å³/atom, spread 0.03 (17.20)
share that is metallic: 0.46, spread 0.50 (0.51)
r²SCAN+rVV10 gap: 0.000 eV
r²SCAN+rVV10 direct gap: 0.106 eV, over 54% of the weight
net moment: 0.540 μB/atom, spread 0.017 (0.539)
density of states at the Fermi level: 0.196 per eV and atom, spread 0.026 (0.192), over 46% of the weight
mean inverse hole mass: 0.39 per electron mass, over 54% of the weight
mean inverse electron mass: 10.87 per electron mass, over 54% of the weight

Polymorph F3 at 100 K: F3-4 98%, F3-12 2.1%. That is 1.0 effective orderings, and the weights are the potential's.
volume: 17.82 Å³/atom, spread 0.00 (17.82)
share that is metallic: 1.00
r²SCAN+rVV10 gap: 0.000 eV
net moment: 0.528 μB/atom, spread 0.000 (0.528)
density of states at the Fermi level: 0.151 per eV and atom, spread 0.001 (0.151)

Polymorph F3 at 200 K: F3-4 86%, F3-12 14%. That is 1.3 effective orderings, and the weights are the potential's.
volume: 17.82 Å³/atom, spread 0.00 (17.82)
share that is metallic: 1.00
r²SCAN+rVV10 gap: 0.000 eV
net moment: 0.529 μB/atom, spread 0.000 (0.529)
density of states at the Fermi level: 0.153 per eV and atom, spread 0.003 (0.153)

Polymorph F3 at 300 K: F3-4 73%, F3-12 27%. That is 1.7 effective orderings, and the weights are the potential's.
volume: 17.82 Å³/atom, spread 0.01 (17.82)
share that is metallic: 1.00
r²SCAN+rVV10 gap: 0.000 eV
net moment: 0.529 μB/atom, spread 0.001 (0.529)
density of states at the Fermi level: 0.154 per eV and atom, spread 0.004 (0.154)

Polymorph F3 at 450 K: F3-4 55%, F3-12 39%, F3-66 6.5%. That is 2.2 effective orderings, and the weights are the potential's.
volume: 17.82 Å³/atom, spread 0.01 (17.82)
share that is metallic: 1.00
r²SCAN+rVV10 gap: 0.000 eV
net moment: 0.528 μB/atom, spread 0.002 (0.528)
density of states at the Fermi level: 0.155 per eV and atom, spread 0.004 (0.155)

Polymorph F3 at 600 K: F3-12 40%, F3-4 40%, F3-66 19%. That is 2.8 effective orderings, and the weights are the potential's.
volume: 17.82 Å³/atom, spread 0.02 (17.82)
share that is metallic: 1.00
r²SCAN+rVV10 gap: 0.000 eV
net moment: 0.527 μB/atom, spread 0.004 (0.527)
density of states at the Fermi level: 0.157 per eV and atom, spread 0.005 (0.157)

Polymorph F3 at 750 K: F3-12 37%, F3-66 32%, F3-4 29%, F3-175 2.0%. That is 3.1 effective orderings, and the weights are the potential's.
volume: 17.81 Å³/atom, spread 0.02 (17.81)
share that is metallic: 1.00
r²SCAN+rVV10 gap: 0.000 eV
net moment: 0.526 μB/atom, spread 0.005 (0.526)
density of states at the Fermi level: 0.158 per eV and atom, spread 0.005 (0.158)

Polymorph F3 at 900 K: F3-66 42%, F3-12 32%, F3-4 21%, F3-175 5.0%. That is 3.1 effective orderings, and the weights are the potential's.
volume: 17.81 Å³/atom, spread 0.02 (17.81)
share that is metallic: 1.00
r²SCAN+rVV10 gap: 0.000 eV
net moment: 0.524 μB/atom, spread 0.005 (0.524)
density of states at the Fermi level: 0.159 per eV and atom, spread 0.006 (0.159)

Polymorph F3 at 1050 K: F3-66 48%, F3-12 27%, F3-4 16%, F3-175 9.2%. That is 3.0 effective orderings, and the weights are the potential's.
volume: 17.81 Å³/atom, spread 0.02 (17.81)
share that is metallic: 1.00
r²SCAN+rVV10 gap: 0.000 eV
net moment: 0.523 μB/atom, spread 0.005 (0.523)
density of states at the Fermi level: 0.161 per eV and atom, spread 0.007 (0.161)

Polymorph F3 at 1200 K: F3-66 51%, F3-12 22%, F3-175 14%, F3-4 12%. That is 2.9 effective orderings, and the weights are the potential's.
volume: 17.81 Å³/atom, spread 0.02 (17.81)
share that is metallic: 1.00
r²SCAN+rVV10 gap: 0.000 eV
net moment: 0.523 μB/atom, spread 0.005 (0.523)
density of states at the Fermi level: 0.162 per eV and atom, spread 0.009 (0.162)

Polymorph F3 at 1500 K: F3-66 51%, F3-175 25%, F3-12 16%, F3-4 7.6%. That is 2.8 effective orderings, and the weights are the potential's.
volume: 17.81 Å³/atom, spread 0.02 (17.81)
share that is metallic: 1.00
r²SCAN+rVV10 gap: 0.000 eV
net moment: 0.521 μB/atom, spread 0.004 (0.521)
density of states at the Fermi level: 0.165 per eV and atom, spread 0.010 (0.165)

Polymorph F3 at 1800 K: F3-66 47%, F3-175 36%, F3-12 12%, F3-4 5.1%. That is 2.7 effective orderings, and the weights are the potential's.
volume: 17.81 Å³/atom, spread 0.03 (17.81)
share that is metallic: 1.00
r²SCAN+rVV10 gap: 0.000 eV
net moment: 0.521 μB/atom, spread 0.004 (0.521)
density of states at the Fermi level: 0.168 per eV and atom, spread 0.011 (0.168)

Polymorph F2 at 100 K: F2-1 100%. That is 1.0 effective orderings, and the weights are the potential's.
volume: 17.82 Å³/atom, spread 0.00 (17.82)
share that is metallic: 1.00
r²SCAN+rVV10 gap: 0.000 eV
net moment: 0.542 μB/atom, spread 0.000 (0.542)
density of states at the Fermi level: 0.133 per eV and atom, spread 0.001 (0.133)

Polymorph F2 at 200 K: F2-1 97%, F2-8 3.3%. That is 1.1 effective orderings, and the weights are the potential's.
volume: 17.83 Å³/atom, spread 0.00 (17.83)
share that is metallic: 1.00
r²SCAN+rVV10 gap: 0.000 eV
net moment: 0.542 μB/atom, spread 0.001 (0.542)
density of states at the Fermi level: 0.134 per eV and atom, spread 0.004 (0.134)

Polymorph F2 at 300 K: F2-1 88%, F2-8 12%. That is 1.3 effective orderings, and the weights are the potential's.
volume: 17.83 Å³/atom, spread 0.00 (17.83)
share that is metallic: 1.00
r²SCAN+rVV10 gap: 0.000 eV
net moment: 0.541 μB/atom, spread 0.002 (0.541)
density of states at the Fermi level: 0.135 per eV and atom, spread 0.006 (0.135)

Polymorph F2 at 450 K: F2-1 73%, F2-8 26%. That is 1.7 effective orderings, and the weights are the potential's.
volume: 17.83 Å³/atom, spread 0.01 (17.83)
share that is metallic: 1.00
r²SCAN+rVV10 gap: 0.000 eV
net moment: 0.540 μB/atom, spread 0.003 (0.540)
density of states at the Fermi level: 0.138 per eV and atom, spread 0.009 (0.138)

Polymorph F2 at 600 K: F2-1 60%, F2-8 37%, F2-22 3.1%. That is 2.0 effective orderings, and the weights are the potential's.
volume: 17.83 Å³/atom, spread 0.02 (17.83)
share that is metallic: 1.00
r²SCAN+rVV10 gap: 0.000 eV
net moment: 0.539 μB/atom, spread 0.004 (0.539)
density of states at the Fermi level: 0.142 per eV and atom, spread 0.011 (0.142)

Polymorph F2 at 750 K: F2-1 49%, F2-8 42%, F2-22 6.9%, F2-92 2.4%. That is 2.4 effective orderings, and the weights are the potential's.
volume: 17.82 Å³/atom, spread 0.03 (17.82)
share that is metallic: 1.00
r²SCAN+rVV10 gap: 0.000 eV
net moment: 0.538 μB/atom, spread 0.004 (0.538)
density of states at the Fermi level: 0.145 per eV and atom, spread 0.013 (0.145)

Polymorph F2 at 900 K: F2-8 43%, F2-1 39%, F2-22 11%, F2-92 6.5%. That is 2.8 effective orderings, and the weights are the potential's.
volume: 17.82 Å³/atom, spread 0.04 (17.82)
share that is metallic: 1.00
r²SCAN+rVV10 gap: 0.000 eV
net moment: 0.538 μB/atom, spread 0.005 (0.538)
density of states at the Fermi level: 0.148 per eV and atom, spread 0.015 (0.148)

Polymorph F2 at 1050 K: F2-8 41%, F2-1 31%, F2-22 15%, F2-92 13%. That is 3.3 effective orderings, and the weights are the potential's.
volume: 17.83 Å³/atom, spread 0.05 (17.83)
share that is metallic: 1.00
r²SCAN+rVV10 gap: 0.000 eV
net moment: 0.537 μB/atom, spread 0.005 (0.537)
density of states at the Fermi level: 0.152 per eV and atom, spread 0.015 (0.152)

Polymorph F2 at 1200 K: F2-8 37%, F2-1 25%, F2-92 21%, F2-22 17%. That is 3.7 effective orderings, and the weights are the potential's.
volume: 17.83 Å³/atom, spread 0.06 (17.83)
share that is metallic: 1.00
r²SCAN+rVV10 gap: 0.000 eV
net moment: 0.536 μB/atom, spread 0.005 (0.536)
density of states at the Fermi level: 0.155 per eV and atom, spread 0.015 (0.155)

Polymorph F2 at 1500 K: F2-92 38%, F2-8 28%, F2-22 19%, F2-1 16%. That is 3.6 effective orderings, and the weights are the potential's.
volume: 17.84 Å³/atom, spread 0.07 (17.84)
share that is metallic: 1.00
r²SCAN+rVV10 gap: 0.000 eV
net moment: 0.535 μB/atom, spread 0.004 (0.535)
density of states at the Fermi level: 0.160 per eV and atom, spread 0.014 (0.160)

Polymorph F2 at 1800 K: F2-92 52%, F2-8 21%, F2-22 17%, F2-1 10%. That is 2.8 effective orderings, and the weights are the potential's.
volume: 17.85 Å³/atom, spread 0.07 (17.85)
share that is metallic: 1.00
r²SCAN+rVV10 gap: 0.000 eV
net moment: 0.535 μB/atom, spread 0.004 (0.535)
density of states at the Fermi level: 0.164 per eV and atom, spread 0.013 (0.164)

Polymorph F3-3, which is taken as one ordered structure:
volume: 17.84 Å³/atom
share that is metallic: 1.00
r²SCAN+rVV10 gap: 0.000 eV
net moment: 0.541 μB/atom
density of states at the Fermi level: 0.130 per eV and atom

Polymorph S429, which is taken as one ordered structure:
volume: 17.65 Å³/atom
share that is metallic: 1.00
r²SCAN+rVV10 gap: 0.000 eV
net moment: 0.528 μB/atom
density of states at the Fermi level: 0.183 per eV and atom

Polymorph S504, which is taken as one ordered structure:
volume: 17.34 Å³/atom
share that is metallic: 1.00
r²SCAN+rVV10 gap: 0.000 eV
net moment: 0.516 μB/atom
density of states at the Fermi level: 0.228 per eV and atom

Polymorph S1685, which is taken as one ordered structure:
volume: 19.62 Å³/atom
share that is metallic: 1.00
r²SCAN+rVV10 gap: 0.000 eV
net moment: 0.457 μB/atom
density of states at the Fermi level: 0.217 per eV and atom

Polymorph S1686, which is taken as one ordered structure:
volume: 19.53 Å³/atom
share that is metallic: 1.00
r²SCAN+rVV10 gap: 0.000 eV
net moment: 0.458 μB/atom
density of states at the Fermi level: 0.234 per eV and atom

Polymorph S1680, which is taken as one ordered structure:
volume: 19.70 Å³/atom
share that is metallic: 1.00
r²SCAN+rVV10 gap: 0.000 eV
net moment: 0.419 μB/atom
density of states at the Fermi level: 0.203 per eV and atom

Polymorph S2103, which is taken as one ordered structure:
volume: 20.53 Å³/atom
share that is metallic: 1.00
r²SCAN+rVV10 gap: 0.000 eV
net moment: 0.448 μB/atom
density of states at the Fermi level: 0.282 per eV and atom

The average density of states at the Fermi level of polymorph F1 at 900 K, as each ordering's share times its value:
F1-1: 0.6566 × 0.228 = 0.1498
F1-3: 0.1832 × 0.175 = 0.0320
The sum is 0.1818 over shares of 0.8398, which gives 0.217 per eV and atom.

The average density of states at the Fermi level of polymorph F2 at 300 K, as each ordering's share times its value:
F2-1: 0.8797 × 0.133 = 0.1169
F2-8: 0.1199 × 0.153 = 0.0183
The sum is 0.1352 over shares of 0.9996, which gives 0.135 per eV and atom.

The average density of states at the Fermi level of polymorph F2 at 900 K, as each ordering's share times its value:
F2-8: 0.4318 × 0.153 = 0.0659
F2-1: 0.3920 × 0.133 = 0.0521
F2-22: 0.1110 × 0.175 = 0.0194
F2-92: 0.0652 × 0.170 = 0.0111
The sum is 0.1485 over shares of 1.0000, which gives 0.149 per eV and atom.

The average density of states at the Fermi level of polymorph F3 at 300 K, as each ordering's share times its value:
F3-4: 0.7253 × 0.151 = 0.1097
F3-12: 0.2683 × 0.160 = 0.0430
F3-66: 0.0064 × 0.160 = 0.0010
The sum is 0.1538 over shares of 1.0000, which gives 0.154 per eV and atom.

The average density of states at the Fermi level of polymorph F3 at 900 K, as each ordering's share times its value:
F3-66: 0.4224 × 0.160 = 0.0675
F3-12: 0.3162 × 0.160 = 0.0507
F3-4: 0.2118 × 0.151 = 0.0320
F3-175: 0.0495 × 0.182 = 0.0090
The sum is 0.1593 over shares of 1.0000, which gives 0.159 per eV and atom.

The mean density of states of polymorph F1 at 300 K, per eV and atom, every 0.2 eV from -8 eV, with each ordering's valence top or Fermi level at 0:
0.30 0.24 0.33 0.27 0.20 0.30 0.37 0.29 0.25 0.27 0.35 0.35 0.34 0.36 0.47 0.56 0.69 0.59 0.44 0.59 0.63 0.50 0.56 0.52 0.51 0.46 0.45 0.56 0.53 0.44 0.42 0.37 0.31 0.28 0.38 0.41 0.38 0.35 0.21 0.21 0.23 0.22 0.18 0.11 0.17 0.25 0.24 0.27 0.36 0.37 0.42 0.54 0.55 0.68 0.66 0.59 0.50 0.45 0.45 0.52 0.42 0.42 0.38 0.40 0.38 0.36 0.35 0.37

The mean density of states of polymorph F1 at 900 K, per eV and atom, every 0.2 eV from -8 eV, with each ordering's valence top or Fermi level at 0:
0.30 0.26 0.30 0.26 0.23 0.31 0.35 0.28 0.24 0.28 0.34 0.35 0.35 0.39 0.48 0.55 0.67 0.61 0.49 0.58 0.60 0.50 0.53 0.54 0.52 0.48 0.48 0.54 0.50 0.42 0.41 0.37 0.32 0.29 0.36 0.39 0.37 0.35 0.22 0.19 0.20 0.19 0.18 0.14 0.19 0.25 0.26 0.30 0.37 0.39 0.45 0.54 0.56 0.65 0.62 0.57 0.50 0.47 0.48 0.51 0.43 0.41 0.37 0.39 0.37 0.37 0.36

The mean density of states of polymorph F2 at 300 K, per eV and atom, every 0.2 eV from -8 eV, with each ordering's valence top or Fermi level at 0:
0.27 0.24 0.22 0.29 0.39 0.43 0.39 0.36 0.31 0.30 0.35 0.41 0.43 0.41 0.42 0.45 0.57 0.58 0.46 0.54 0.60 0.59 0.54 0.67 0.58 0.39 0.47 0.51 0.44 0.39 0.41 0.36 0.35 0.35 0.34 0.30 0.24 0.19 0.21 0.18 0.13 0.13 0.16 0.22 0.27 0.31 0.34 0.38 0.44 0.47 0.55 0.58 0.59 0.58 0.56 0.53 0.50 0.52 0.49 0.48 0.46 0.45 0.43 0.45 0.44 0.43

The mean density of states of polymorph F2 at 900 K, per eV and atom, every 0.2 eV from -8 eV, with each ordering's valence top or Fermi level at 0:
0.27 0.25 0.24 0.30 0.39 0.40 0.37 0.34 0.32 0.31 0.36 0.40 0.43 0.41 0.42 0.46 0.57 0.57 0.49 0.54 0.59 0.58 0.55 0.64 0.58 0.41 0.47 0.49 0.43 0.40 0.41 0.37 0.36 0.35 0.32 0.28 0.24 0.20 0.20 0.18 0.14 0.15 0.17 0.22 0.26 0.31 0.35 0.39 0.44 0.47 0.54 0.58 0.59 0.58 0.54 0.51 0.49 0.53 0.52 0.48 0.48 0.46 0.44 0.44 0.43 0.41

The mean density of states of polymorph F3 at 300 K, per eV and atom, every 0.2 eV from -8 eV, with each ordering's valence top or Fermi level at 0:
0.29 0.22 0.24 0.28 0.38 0.37 0.33 0.32 0.29 0.29 0.32 0.38 0.45 0.47 0.46 0.47 0.51 0.55 0.54 0.54 0.61 0.56 0.54 0.52 0.59 0.55 0.52 0.49 0.43 0.41 0.39 0.39 0.38 0.35 0.37 0.31 0.23 0.22 0.20 0.16 0.15 0.16 0.17 0.17 0.21 0.26 0.34 0.42 0.45 0.44 0.48 0.55 0.62 0.60 0.53 0.49 0.48 0.52 0.52 0.53 0.52 0.49 0.45 0.42 0.43 0.42

The mean density of states of polymorph F3 at 900 K, per eV and atom, every 0.2 eV from -8 eV, with each ordering's valence top or Fermi level at 0:
0.28 0.23 0.23 0.31 0.36 0.36 0.34 0.30 0.28 0.30 0.34 0.42 0.46 0.47 0.45 0.46 0.51 0.53 0.50 0.53 0.62 0.59 0.55 0.54 0.59 0.52 0.51 0.47 0.42 0.40 0.39 0.39 0.39 0.36 0.35 0.29 0.23 0.23 0.21 0.18 0.15 0.17 0.19 0.20 0.22 0.27 0.34 0.41 0.44 0.47 0.51 0.54 0.59 0.58 0.53 0.51 0.49 0.52 0.52 0.51 0.51 0.48 0.47 0.43 0.43

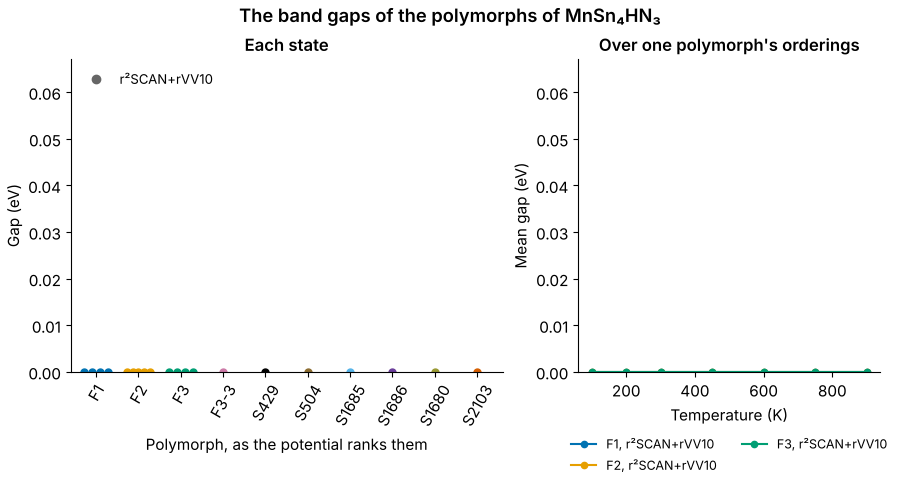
Left, the gaps of each polymorph's states that have DFT (a metal counts as 0); in r²SCAN+rVV10 F1 has 0.00 eV. Right, each polymorph with shared sites averaged over its own static orderings alone, with their spread shaded. In r²SCAN+rVV10 F1 has 0.00 eV at 300 K and 0.00 at 900 K; F2 has 0.00 eV at 300 K and 0.00 at 900 K; F3 has 0.00 eV at 300 K and 0.00 at 900 K.

